# Infrared spectrum and reflectivity: Ba5VSe4N2, polymorph S1

The nominal charges in Ba5VSe4N2 are Ba +2, V +4, Se -2 and N -3.

## The lines

A vibration absorbs infrared light if it moves charge. Its dipole p is the sum over the atoms of the Born charge times the mass-weighted eigenvector over the root of the mass. The modes are from r²SCAN+rVV10 with a Hubbard U of 5.05 eV on V and the Born charges from HSE06, both in our DFT code. A line's strength, averaged over directions, is 974.88 |p|² in km/mol of cells, with p in e/√amu. For the strongest, at 716 cm⁻¹ (B), that is 974.88 × 3.76598 = 3671.4 km/mol, or 1835.7 for each of the cell's 2 formula units.

The log of the vibrations tells of the spins and the U.

| cm⁻¹ | µm | Symmetry | Strength (km/mol per formula unit) | Share of all (%) | Share along x, y, z (%) | Kinetic energy and motion |
| --- | --- | --- | --- | --- | --- | --- |
| 31.2 | 320.5 | B (⊥ b) | 0.810 | 0.0 | 5 0 95 | Ba 61%, Se 31% |
| 32.2 | 310.2 | A (∥ b) | 0.0069 | 0.0 | 0 100 0 | Ba 65%, Se 22% |
| 33.8 | 296.0 | A (∥ b) | 0.0041 | 0.0 | 0 100 0 | Ba 62%, Se 37% |
| 35.8 | 279.5 | B (⊥ b) | 0.177 | 0.0 | 12 0 88 | Ba 63%, Se 36% |
| 42.8 | 233.7 | A (∥ b) | 0.0427 | 0.0 | 0 100 0 | Ba 61%, Se 36% |
| 47.6 | 210.2 | A (∥ b) | 0.460 | 0.0 | 0 100 0 | Ba 59%, Se 33% |
| 48.2 | 207.3 | B (⊥ b) | 2.80 | 0.1 | 18 0 82 | Ba 60%, Se 39% |
| 52.0 | 192.2 | A (∥ b) | 0.186 | 0.0 | 0 100 0 | Ba 63%, Se 36% |
| 55.2 | 181.1 | A (∥ b) | 0.0855 | 0.0 | 0 100 0 | Ba 63%, Se 34% |
| 55.7 | 179.4 | B (⊥ b) | 5.63 | 0.1 | 0 0 100 | Ba 58%, Se 40% |
| 60.3 | 165.7 | A (∥ b) | 2.01 | 0.0 | 0 100 0 | Ba 69%, Se 30% |
| 60.8 | 164.4 | B (⊥ b) | 1.04 | 0.0 | 0 0 100 | Ba 70%, Se 30% |
| 63.6 | 157.2 | B (⊥ b) | 43.8 | 1.0 | 1 0 99 | Ba 51%, Se 45% |
| 66.4 | 150.7 | A (∥ b) | 0.120 | 0.0 | 0 100 0 | Ba 74%, Se 25% |
| 68.9 | 145.2 | B (⊥ b) | 5.36 | 0.1 | 4 0 96 | Ba 71%, Se 24% |
| 70.7 | 141.5 | A (∥ b) | 2.57 | 0.1 | 0 100 0 | Ba 66%, Se 33% |
| 72.2 | 138.5 | B (⊥ b) | 37.5 | 0.8 | 5 0 95 | Ba 65%, Se 34% |
| 77.2 | 129.5 | A (∥ b) | 0.475 | 0.0 | 0 100 0 | Ba 67%, Se 31% |
| 77.3 | 129.3 | B (⊥ b) | 49.7 | 1.1 | 0 0 100 | Ba 75%, Se 24% |
| 78.6 | 127.3 | A (∥ b) | 4.26 | 0.1 | 0 100 0 | Ba 72%, Se 25% |
| 79.6 | 125.7 | B (⊥ b) | 1.13 | 0.0 | 81 0 19 | Ba 87% |
| 85.0 | 117.6 | B (⊥ b) | 20.4 | 0.4 | 9 0 91 | Ba 70%, Se 21% |
| 87.7 | 114.0 | A (∥ b) | 7.37 | 0.2 | 0 100 0 | Ba 76%, Se 22% |
| 88.3 | 113.2 | B (⊥ b) | 3.37 | 0.1 | 18 0 82 | Ba 68%, Se 31% |
| 89.2 | 112.1 | A (∥ b) | 0.519 | 0.0 | 0 100 0 | Ba 63%, Se 34% |
| 92.2 | 108.4 | A (∥ b) | 2.26 | 0.0 | 0 100 0 | Ba 83%, Se 17% |
| 95.7 | 104.5 | B (⊥ b) | 54.2 | 1.2 | 3 0 97 | Ba 83% |
| 100.2 | 99.8 | B (⊥ b) | 3.10 | 0.1 | 0 0 100 | Ba 84% |
| 101.9 | 98.2 | B (⊥ b) | 428 | 9.4 | 99 0 1 | Se 58%, Ba 41% |
| 103.4 | 96.7 | A (∥ b) | 17.3 | 0.4 | 0 100 0 | Se 60%, Ba 36% |
| 103.8 | 96.3 | A (∥ b) | 21.3 | 0.5 | 0 100 0 | Se 48%, Ba 47% |
| 105.1 | 95.1 | B (⊥ b) | 4.29 | 0.1 | 18 0 82 | Se 64%, Ba 35% |
| 107.8 | 92.8 | A (∥ b) | 132 | 2.9 | 0 100 0 | Ba 32%, V 24%, Se 24% |
| 109.9 | 91.0 | B (⊥ b) | 103 | 2.3 | 34 0 66 | Se 53%, Ba 32% |
| 112.0 | 89.3 | A (∥ b) | 1.90 | 0.0 | 0 100 0 | Se 62%, Ba 37% |
| 113.7 | 87.9 | B (⊥ b) | 9.67 | 0.2 | 26 0 74 | Se 63%, Ba 36% |
| 115.6 | 86.5 | A (∥ b) | 0.366 | 0.0 | 0 100 0 | Se 67%, Ba 32% |
| 120.1 | 83.3 | A (∥ b) | 12.3 | 0.3 | 0 100 0 | Ba 60%, Se 26% |
| 120.1 | 83.2 | B (⊥ b) | 44.5 | 1.0 | 56 0 44 | Se 76%, Ba 23% |
| 124.8 | 80.1 | B (⊥ b) | 205 | 4.5 | 30 0 70 | Se 54%, Ba 35% |
| 126.5 | 79.0 | A (∥ b) | 18.5 | 0.4 | 0 100 0 | Se 64%, Ba 34% |
| 129.5 | 77.2 | A (∥ b) | 365 | 8.0 | 0 100 0 | Se 60%, Ba 38% |
| 129.9 | 77.0 | B (⊥ b) | 0.689 | 0.0 | 2 0 98 | Se 61%, Ba 39% |
| 133.1 | 75.1 | B (⊥ b) | 2.09 | 0.0 | 2 0 98 | Se 60%, Ba 39% |
| 133.6 | 74.8 | A (∥ b) | 28.0 | 0.6 | 0 100 0 | Se 62%, Ba 38% |
| 135.0 | 74.1 | A (∥ b) | 0.688 | 0.0 | 0 100 0 | Se 62%, Ba 38% |
| 137.3 | 72.8 | A (∥ b) | 2.76 | 0.1 | 0 100 0 | Se 67%, Ba 20% |
| 138.4 | 72.2 | B (⊥ b) | 0.579 | 0.0 | 0 0 100 | Se 67%, Ba 33% |
| 145.0 | 69.0 | A (∥ b) | 69.8 | 1.5 | 0 100 0 | Se 63%, Ba 36% |
| 147.1 | 68.0 | B (⊥ b) | 0.780 | 0.0 | 89 0 11 | Se 67%, Ba 33% |
| 152.7 | 65.5 | B (⊥ b) | 112 | 2.5 | 3 0 97 | Se 73%, Ba 23% |
| 165.5 | 60.4 | A (∥ b) | 0.272 | 0.0 | 0 100 0 | Se 68%, Ba 29% |
| 192.2 | 52.0 | B (⊥ b) | 114 | 2.5 | 60 0 40 | V 39%, N 26%, Ba 20% |
| 198.4 | 50.4 | B (⊥ b) | 61.3 | 1.3 | 56 0 44 | V 42%, Se 28%, N 17% |
| 202.3 | 49.4 | B (⊥ b) | 1.26 | 0.0 | 93 0 7 | N 82% |
| 205.0 | 48.8 | A (∥ b) | 0.485 | 0.0 | 0 100 0 | N 89% |
| 227.8 | 43.9 | A (∥ b) | 0.0651 | 0.0 | 0 100 0 | V 60%, Se 17%, N 16% |
| 260.4 | 38.4 | A (∥ b) | 4.55 | 0.1 | 0 100 0 | N 71%, V 27% |
| 273.5 | 36.6 | A (∥ b) | 0.0022 | 0.0 | 0 100 0 | N 55%, V 43% |
| 279.5 | 35.8 | B (⊥ b) | 113 | 2.5 | 63 0 37 | N 95% |
| 323.6 | 30.9 | A (∥ b) | 1.34 | 0.0 | 0 100 0 | N 59%, V 39% |
| 344.6 | 29.0 | A (∥ b) | 95.9 | 2.1 | 0 100 0 | N 85% |
| 358.0 | 27.9 | B (⊥ b) | 44.3 | 1.0 | 96 0 4 | N 83%, V 17% |
| 379.7 | 26.3 | B (⊥ b) | 257 | 5.7 | 96 0 4 | N 79%, V 21% |
| 396.4 | 25.2 | B (⊥ b) | 9.31 | 0.2 | 55 0 45 | V 77%, N 23% |
| 477.2 | 21.0 | A (∥ b) | 30.0 | 0.7 | 0 100 0 | N 92%; stretches V–N |
| 505.5 | 19.8 | B (⊥ b) | 22.3 | 0.5 | 1 0 99 | N 90%; stretches V–N |
| 716.4 | 14.0 | B (⊥ b) | 1836 | 40.4 | 28 0 72 | N 73%, V 27%; stretches V–N |
| 737.9 | 13.6 | A (∥ b) | 121 | 2.7 | 0 100 0 | N 78%, V 22%; stretches V–N |

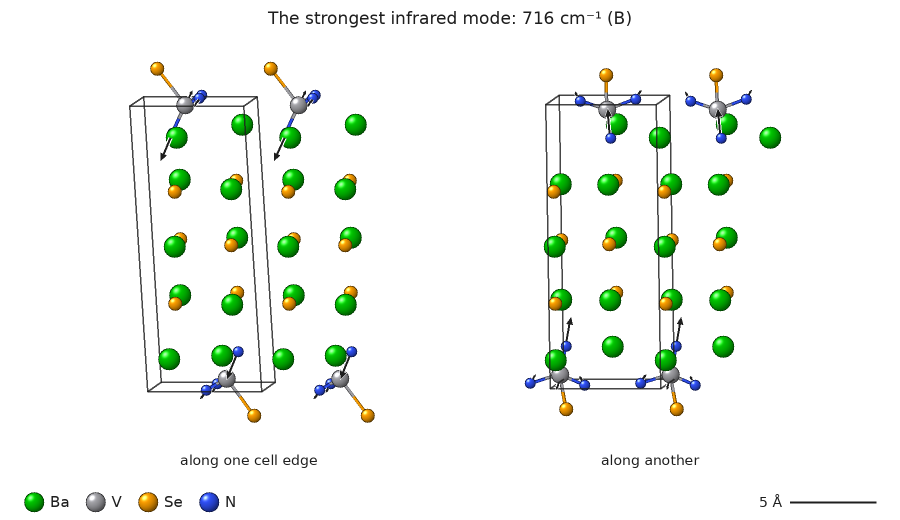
The strongest infrared mode of polymorph S1 of Ba5VSe4N2, at 716 cm⁻¹ (B). Its kinetic energy and motion: N 73%, V 27%; stretches V–N. The arrows give the atoms' displacements, much enlarged and seen along two edges of the cell. Those under 15% of the largest are left out.

## The spectrum

A line's oscillator tensor is S(αβ) = 4π(e²/4πε₀) p(α) p(β)/V, with e²/4πε₀ = 14.400 eV Å and V = 719.80 Å³, times 521.47² to put it in cm⁻². With ε∞, from the permittivity's run, in the last row:

| cm⁻¹ | S xx | yy | zz | yz | xz | xy |
| --- | --- | --- | --- | --- | --- | --- |
| 31.2 | 6 | 0 | 108 | 0 | -25 | 0 |
| 32.2 | 0 | 1 | 0 | 0 | 0 | 0 |
| 33.8 | 0 | 1 | 0 | 0 | 0 | 0 |
| 35.8 | 3 | 0 | 22 | 0 | -8 | 0 |
| 42.8 | 0 | 6 | 0 | 0 | 0 | 0 |
| 47.6 | 0 | 65 | 0 | 0 | 0 | 0 |
| 48.2 | 70 | 0 | 322 | 0 | -150 | 0 |
| 52.0 | 0 | 26 | 0 | 0 | 0 | 0 |
| 55.2 | 0 | 12 | 0 | 0 | 0 | 0 |
| 55.7 | 4 | 0 | 786 | 0 | -54 | 0 |
| 60.3 | 0 | 282 | 0 | 0 | 0 | 0 |
| 60.8 | 0 | 0 | 146 | 0 | 5 | 0 |
| 63.6 | 84 | 0 | 6060 | 0 | 715 | 0 |
| 66.4 | 0 | 17 | 0 | 0 | 0 | 0 |
| 68.9 | 31 | 0 | 721 | 0 | -150 | 0 |
| 70.7 | 0 | 361 | 0 | 0 | 0 | 0 |
| 72.2 | 259 | 0 | 4996 | 0 | -1138 | 0 |
| 77.2 | 0 | 67 | 0 | 0 | 0 | 0 |
| 77.3 | 34 | 0 | 6943 | 0 | 485 | 0 |
| 78.6 | 0 | 598 | 0 | 0 | 0 | 0 |
| 79.6 | 128 | 0 | 31 | 0 | 63 | 0 |
| 85.0 | 263 | 0 | 2599 | 0 | -827 | 0 |
| 87.7 | 0 | 1034 | 0 | 0 | 0 | 0 |
| 88.3 | 85 | 0 | 387 | 0 | 181 | 0 |
| 89.2 | 0 | 73 | 0 | 0 | 0 | 0 |
| 92.2 | 0 | 317 | 0 | 0 | 0 | 0 |
| 95.7 | 266 | 0 | 7342 | 0 | 1396 | 0 |
| 100.2 | 0 | 0 | 434 | 0 | -14 | 0 |
| 101.9 | 59747 | 0 | 305 | 0 | -4270 | 0 |
| 103.4 | 0 | 2433 | 0 | 0 | 0 | 0 |
| 103.8 | 0 | 2991 | 0 | 0 | 0 | 0 |
| 105.1 | 110 | 0 | 492 | 0 | -232 | 0 |
| 107.8 | 0 | 18481 | 0 | 0 | 0 | 0 |
| 109.9 | 4909 | 0 | 9517 | 0 | -6835 | 0 |
| 112.0 | 0 | 267 | 0 | 0 | 0 | 0 |
| 113.7 | 350 | 0 | 1007 | 0 | -594 | 0 |
| 115.6 | 0 | 51 | 0 | 0 | 0 | 0 |
| 120.1 | 0 | 1724 | 0 | 0 | 0 | 0 |
| 120.1 | 3483 | 0 | 2761 | 0 | 3101 | 0 |
| 124.8 | 8570 | 0 | 20159 | 0 | 13144 | 0 |
| 126.5 | 0 | 2599 | 0 | 0 | 0 | 0 |
| 129.5 | 0 | 51145 | 0 | 0 | 0 | 0 |
| 129.9 | 2 | 0 | 95 | 0 | 13 | 0 |
| 133.1 | 6 | 0 | 287 | 0 | 42 | 0 |
| 133.6 | 0 | 3933 | 0 | 0 | 0 | 0 |
| 135.0 | 0 | 96 | 0 | 0 | 0 | 0 |
| 137.3 | 0 | 388 | 0 | 0 | 0 | 0 |
| 138.4 | 0 | 0 | 81 | 0 | 5 | 0 |
| 145.0 | 0 | 9795 | 0 | 0 | 0 | 0 |
| 147.1 | 98 | 0 | 11 | 0 | 34 | 0 |
| 152.7 | 541 | 0 | 15140 | 0 | -2862 | 0 |
| 165.5 | 0 | 38 | 0 | 0 | 0 | 0 |
| 192.2 | 9512 | 0 | 6438 | 0 | 7825 | 0 |
| 198.4 | 4847 | 0 | 3745 | 0 | 4261 | 0 |
| 202.3 | 164 | 0 | 13 | 0 | 46 | 0 |
| 205.0 | 0 | 68 | 0 | 0 | 0 | 0 |
| 227.8 | 0 | 9 | 0 | 0 | 0 | 0 |
| 260.4 | 0 | 639 | 0 | 0 | 0 | 0 |
| 273.5 | 0 | 0 | 0 | 0 | 0 | 0 |
| 279.5 | 10005 | 0 | 5835 | 0 | -7641 | 0 |
| 323.6 | 0 | 188 | 0 | 0 | 0 | 0 |
| 344.6 | 0 | 13454 | 0 | 0 | 0 | 0 |
| 358.0 | 5993 | 0 | 221 | 0 | -1151 | 0 |
| 379.7 | 34826 | 0 | 1271 | 0 | -6654 | 0 |
| 396.4 | 715 | 0 | 591 | 0 | -650 | 0 |
| 477.2 | 0 | 4202 | 0 | 0 | 0 | 0 |
| 505.5 | 38 | 0 | 3085 | 0 | 341 | 0 |
| 716.4 | 72324 | 0 | 185124 | 0 | 115711 | 0 |
| 737.9 | 0 | 17012 | 0 | 0 | 0 | 0 |
| ε∞ | 5.120 | 6.413 | 4.997 | 0.000 | 0.178 | 0.000 |

Each line is a damped oscillator, which adds S/(ω₀² − ω² − iγω) to ε∞. A harmonic calculation gives no γ, so for drawing and tabulating the curves it is set to 3 cm⁻¹ plus 2% of ω₀, which is a setting and not a result. The peaks' heights rest on that, and their areas don't. With the complex index N = √ε, the reflectivity at normal incidence is |(N − 1)/(N + 1)|² and the absorption coefficient is 4πω Im N, with ω in cm⁻¹. Where a line is strong enough for its longitudinal frequency to lie well above it compared with the damping, the real part of the permittivity along its polarisation is negative over much of the range between the two, so light of that polarisation is strongly reflected there (a reststrahlen band), with a peak reflectivity that depends on the assumed damping. The permittivity has off-diagonal entries, which mix the polarisations, so these curves from its diagonal are approximate.

| cm⁻¹ | ε xx (real, imaginary) | ε yy (real, imaginary) | ε zz (real, imaginary) | Reflectivity along x, y, z (%) | Mean absorption (cm⁻¹) |
| --- | --- | --- | --- | --- | --- |
| 8 | 13.35, 0.03 | 13.28, 0.02 | 14.51, 0.05 | 32.5 32.4 34.1 | 0.468 |
| 16 | 13.50, 0.06 | 13.38, 0.05 | 14.81, 0.12 | 32.7 32.6 34.5 | 2.01 |
| 24 | 13.75, 0.10 | 13.56, 0.07 | 15.42, 0.24 | 33.1 32.8 35.3 | 5.46 |
| 32 | 14.10, 0.19 | 13.84, 0.12 | 15.69, 1.12 | 33.6 33.2 35.7 | 24.5 |
| 40 | 14.65, 0.22 | 14.28, 0.19 | 17.21, 0.64 | 34.3 33.8 37.4 | 21.9 |
| 48 | 15.35, 0.64 | 14.68, 0.58 | 19.59, 2.74 | 35.2 34.4 40.1 | 93.8 |
| 56 | 16.30, 0.46 | 15.50, 0.58 | 22.50, 5.98 | 36.4 35.4 43.5 | 177 |
| 64 | 17.80, 0.96 | 15.77, 0.80 | 15.96, 24.15 | 38.1 35.8 51.9 | 741 |
| 72 | 19.91, 1.83 | 16.68, 1.60 | 16.13, 21.33 | 40.3 36.9 50.0 | 816 |
| 80 | 23.42, 2.25 | 17.58, 2.26 | 0.19, 11.88 | 43.4 38.1 44.8 | 978 |
| 88 | 30.80, 4.52 | 20.03, 4.10 | 6.57, 6.74 | 48.5 40.9 29.6 | 757 |
| 96 | 53.63, 19.48 | 24.70, 3.63 | 6.86, 17.62 | 59.2 44.5 47.0 | 1660 |
| 104 | -44.00, 68.72 | 31.55, 21.80 | 10.17, 6.60 | 81.0 53.8 32.6 | 4686 |
| 112 | -19.17, 13.38 | 4.35, 12.78 | 1.94, 13.68 | 78.7 41.6 45.0 | 4310 |
| 120 | -4.58, 11.33 | 22.41, 11.01 | 12.39, 13.41 | 54.4 45.5 42.2 | 2886 |
| 128 | -12.27, 7.09 | 33.57, 60.39 | -12.81, 13.80 | 77.2 66.1 70.2 | 6341 |
| 136 | -5.17, 1.64 | -22.07, 16.36 | -2.56, 2.93 | 80.0 79.3 50.0 | 5169 |
| 144 | -1.73, 0.95 | -7.36, 13.67 | 3.52, 2.74 | 61.9 60.7 15.5 | 3276 |
| 152 | 0.10, 1.15 | -8.91, 3.13 | 3.71, 16.25 | 15.2 82.0 46.9 | 4012 |
| 160 | 1.25, 0.54 | -3.99, 1.23 | -4.00, 2.76 | 1.7 79.0 63.4 | 2923 |
| 168 | 2.58, 0.47 | -1.48, 0.72 | -0.31, 0.97 | 5.8 64.4 25.8 | 1557 |
| 176 | 3.90, 0.61 | 0.11, 0.46 | 1.72, 0.71 | 11.1 15.3 3.3 | 624 |
| 184 | 5.85, 1.45 | 1.22, 0.33 | 3.65, 1.17 | 18.1 0.8 11.1 | 576 |
| 192 | 4.77, 8.18 | 2.03, 0.25 | 3.35, 5.72 | 32.5 3.2 26.1 | 2334 |
| 200 | -0.69, 4.22 | 2.67, 0.21 | -0.38, 3.16 | 32.7 5.9 27.7 | 2493 |
| 208 | 0.93, 0.87 | 3.12, 0.19 | 0.98, 0.66 | 4.0 7.7 2.4 | 683 |
| 216 | 2.17, 0.39 | 3.54, 0.14 | 1.98, 0.31 | 4.0 9.4 3.1 | 250 |
| 224 | 2.88, 0.25 | 3.88, 0.12 | 2.58, 0.20 | 6.8 10.7 5.5 | 155 |
| 232 | 3.40, 0.19 | 4.17, 0.10 | 3.02, 0.15 | 8.8 11.8 7.3 | 118 |
| 240 | 3.82, 0.17 | 4.44, 0.10 | 3.36, 0.13 | 10.4 12.7 8.7 | 103 |
| 248 | 4.20, 0.18 | 4.68, 0.10 | 3.67, 0.13 | 11.9 13.5 9.9 | 105 |
| 256 | 4.62, 0.22 | 4.94, 0.21 | 3.98, 0.15 | 13.3 14.4 11.0 | 147 |
| 264 | 5.16, 0.38 | 4.81, 0.23 | 4.34, 0.23 | 15.2 14.0 12.4 | 213 |
| 272 | 6.07, 1.11 | 5.03, 0.10 | 4.91, 0.66 | 18.3 14.7 14.6 | 449 |
| 280 | 3.94, 4.18 | 5.21, 0.08 | 3.70, 2.44 | 21.0 15.3 14.8 | 1844 |
| 288 | 2.93, 0.92 | 5.38, 0.07 | 3.13, 0.53 | 8.0 15.8 8.1 | 521 |
| 296 | 3.75, 0.34 | 5.54, 0.08 | 3.62, 0.19 | 10.3 16.3 9.7 | 193 |
| 304 | 4.22, 0.21 | 5.71, 0.09 | 3.89, 0.11 | 12.0 16.8 10.7 | 125 |
| 312 | 4.57, 0.17 | 5.91, 0.13 | 4.07, 0.08 | 13.2 17.4 11.4 | 111 |
| 320 | 4.87, 0.17 | 6.17, 0.22 | 4.21, 0.06 | 14.2 18.2 11.9 | 130 |
| 328 | 5.17, 0.19 | 6.50, 0.38 | 4.33, 0.05 | 15.2 19.1 12.3 | 177 |
| 336 | 5.53, 0.26 | 7.20, 1.02 | 4.43, 0.05 | 16.3 21.2 12.7 | 359 |
| 344 | 6.02, 0.42 | 6.00, 3.92 | 4.53, 0.05 | 17.8 22.8 13.0 | 1241 |
| 352 | 6.72, 1.04 | 3.79, 1.23 | 4.63, 0.07 | 20.0 11.7 13.4 | 779 |
| 360 | 5.99, 2.03 | 4.51, 0.39 | 4.67, 0.11 | 19.2 13.0 13.5 | 792 |
| 368 | 7.05, 1.84 | 4.91, 0.19 | 4.77, 0.10 | 21.5 14.3 13.8 | 629 |
| 376 | 8.16, 5.97 | 5.14, 0.11 | 4.87, 0.25 | 29.5 15.0 14.2 | 1686 |
| 384 | 0.05, 5.33 | 5.30, 0.08 | 4.64, 0.24 | 31.7 15.6 13.4 | 2730 |
| 392 | 1.28, 1.51 | 5.42, 0.06 | 4.75, 0.16 | 7.7 15.9 13.8 | 1053 |
| 400 | 2.24, 0.71 | 5.51, 0.05 | 4.70, 0.14 | 5.0 16.2 13.6 | 463 |
| 408 | 2.87, 0.36 | 5.59, 0.04 | 4.78, 0.06 | 6.8 16.5 13.9 | 218 |
| 416 | 3.28, 0.22 | 5.66, 0.04 | 4.85, 0.04 | 8.4 16.7 14.1 | 136 |
| 424 | 3.56, 0.15 | 5.73, 0.03 | 4.91, 0.04 | 9.5 16.9 14.3 | 99.3 |
| 432 | 3.76, 0.11 | 5.79, 0.03 | 4.97, 0.03 | 10.2 17.0 14.5 | 79.9 |
| 440 | 3.92, 0.09 | 5.85, 0.04 | 5.02, 0.03 | 10.8 17.2 14.6 | 69.7 |
| 448 | 4.05, 0.07 | 5.92, 0.05 | 5.07, 0.03 | 11.3 17.4 14.8 | 66.3 |
| 456 | 4.16, 0.06 | 6.00, 0.07 | 5.11, 0.03 | 11.7 17.7 15.0 | 71.5 |
| 464 | 4.25, 0.05 | 6.11, 0.14 | 5.16, 0.04 | 12.0 18.0 15.1 | 97.7 |
| 472 | 4.33, 0.05 | 6.21, 0.43 | 5.22, 0.04 | 12.3 18.3 15.3 | 212 |
| 480 | 4.40, 0.04 | 5.63, 0.60 | 5.28, 0.06 | 12.6 16.7 15.5 | 297 |
| 488 | 4.47, 0.04 | 5.62, 0.19 | 5.36, 0.09 | 12.8 16.5 15.7 | 137 |
| 496 | 4.53, 0.04 | 5.73, 0.08 | 5.46, 0.18 | 13.0 16.9 16.1 | 133 |
| 504 | 4.58, 0.04 | 5.81, 0.05 | 5.38, 0.47 | 13.2 17.1 15.9 | 254 |
| 512 | 4.62, 0.03 | 5.86, 0.03 | 5.08, 0.27 | 13.3 17.3 14.9 | 158 |
| 520 | 4.67, 0.03 | 5.91, 0.02 | 5.18, 0.11 | 13.5 17.4 15.2 | 80.5 |
| 528 | 4.72, 0.03 | 5.94, 0.02 | 5.27, 0.07 | 13.7 17.5 15.5 | 59.0 |
| 536 | 4.76, 0.03 | 5.97, 0.02 | 5.34, 0.06 | 13.8 17.6 15.7 | 51.5 |
| 544 | 4.80, 0.03 | 5.99, 0.01 | 5.41, 0.05 | 13.9 17.6 15.9 | 48.8 |
| 552 | 4.84, 0.03 | 6.02, 0.01 | 5.47, 0.05 | 14.1 17.7 16.1 | 48.5 |
| 560 | 4.88, 0.03 | 6.04, 0.01 | 5.53, 0.06 | 14.2 17.8 16.3 | 49.7 |
| 568 | 4.92, 0.03 | 6.06, 0.01 | 5.59, 0.06 | 14.3 17.8 16.4 | 52.1 |
| 576 | 4.96, 0.03 | 6.08, 0.01 | 5.65, 0.06 | 14.5 17.9 16.6 | 55.6 |
| 584 | 5.00, 0.03 | 6.10, 0.01 | 5.72, 0.07 | 14.6 17.9 16.8 | 60.2 |
| 592 | 5.05, 0.04 | 6.12, 0.01 | 5.79, 0.08 | 14.7 18.0 17.1 | 66.0 |
| 600 | 5.09, 0.04 | 6.13, 0.01 | 5.88, 0.09 | 14.9 18.0 17.3 | 73.5 |
| 608 | 5.14, 0.05 | 6.15, 0.01 | 5.97, 0.10 | 15.0 18.1 17.6 | 82.9 |
| 616 | 5.19, 0.05 | 6.17, 0.01 | 6.07, 0.11 | 15.2 18.1 17.9 | 94.7 |
| 624 | 5.25, 0.06 | 6.18, 0.01 | 6.19, 0.13 | 15.4 18.2 18.2 | 110 |
| 632 | 5.31, 0.07 | 6.20, 0.01 | 6.32, 0.16 | 15.6 18.2 18.6 | 130 |
| 640 | 5.39, 0.08 | 6.22, 0.01 | 6.49, 0.19 | 15.8 18.3 19.0 | 156 |
| 648 | 5.47, 0.10 | 6.24, 0.02 | 6.68, 0.24 | 16.1 18.3 19.6 | 191 |
| 656 | 5.58, 0.12 | 6.26, 0.02 | 6.93, 0.30 | 16.4 18.4 20.2 | 241 |
| 664 | 5.71, 0.16 | 6.28, 0.02 | 7.24, 0.40 | 16.8 18.5 21.0 | 313 |
| 672 | 5.88, 0.22 | 6.31, 0.03 | 7.65, 0.55 | 17.3 18.5 22.1 | 423 |
| 680 | 6.11, 0.32 | 6.34, 0.03 | 8.22, 0.81 | 18.0 18.6 23.4 | 602 |
| 688 | 6.43, 0.50 | 6.38, 0.04 | 9.03, 1.28 | 19.0 18.7 25.4 | 922 |
| 696 | 6.91, 0.90 | 6.42, 0.06 | 10.24, 2.30 | 20.4 18.8 28.2 | 1572 |
| 704 | 7.56, 1.93 | 6.48, 0.09 | 11.88, 4.94 | 22.7 19.0 32.7 | 3149 |
| 712 | 7.15, 4.67 | 6.57, 0.14 | 10.82, 11.95 | 26.0 19.3 40.0 | 7425 |
| 720 | 2.74, 4.94 | 6.70, 0.26 | -0.50, 12.63 | 23.8 19.6 46.9 | 11518 |
| 728 | 2.06, 2.07 | 6.83, 0.58 | -2.26, 5.29 | 10.8 20.0 43.7 | 8444 |
| 736 | 2.70, 0.95 | 6.45, 1.25 | -0.61, 2.42 | 7.3 19.5 28.6 | 5476 |
| 744 | 3.20, 0.52 | 5.59, 0.88 | 0.64, 1.33 | 8.3 16.8 9.3 | 3052 |
| 752 | 3.53, 0.33 | 5.62, 0.37 | 1.47, 0.83 | 9.4 16.6 3.4 | 1561 |
| 760 | 3.76, 0.22 | 5.76, 0.18 | 2.05, 0.57 | 10.3 17.0 3.9 | 927 |
| 768 | 3.93, 0.16 | 5.86, 0.11 | 2.47, 0.41 | 10.9 17.2 5.2 | 619 |
| 776 | 4.06, 0.12 | 5.93, 0.07 | 2.78, 0.31 | 11.3 17.4 6.4 | 446 |
| 784 | 4.16, 0.10 | 5.98, 0.05 | 3.03, 0.24 | 11.7 17.6 7.4 | 338 |
| 792 | 4.24, 0.08 | 6.02, 0.04 | 3.23, 0.19 | 12.0 17.7 8.1 | 266 |
| 800 | 4.31, 0.06 | 6.05, 0.03 | 3.39, 0.16 | 12.2 17.8 8.8 | 216 |
| 808 | 4.36, 0.05 | 6.07, 0.02 | 3.52, 0.13 | 12.4 17.9 9.3 | 179 |
| 816 | 4.41, 0.05 | 6.09, 0.02 | 3.63, 0.11 | 12.6 17.9 9.7 | 151 |
| 824 | 4.45, 0.04 | 6.11, 0.02 | 3.73, 0.10 | 12.7 18.0 10.1 | 129 |
| 832 | 4.49, 0.03 | 6.12, 0.01 | 3.81, 0.08 | 12.9 18.0 10.4 | 112 |
| 840 | 4.52, 0.03 | 6.13, 0.01 | 3.89, 0.07 | 13.0 18.0 10.7 | 98.8 |
| 848 | 4.55, 0.03 | 6.15, 0.01 | 3.95, 0.06 | 13.1 18.1 10.9 | 87.6 |
| 856 | 4.58, 0.02 | 6.16, 0.01 | 4.01, 0.06 | 13.2 18.1 11.2 | 78.3 |
| 864 | 4.60, 0.02 | 6.17, 0.01 | 4.06, 0.05 | 13.2 18.1 11.3 | 70.5 |
| 872 | 4.62, 0.02 | 6.17, 0.01 | 4.11, 0.05 | 13.3 18.2 11.5 | 63.9 |

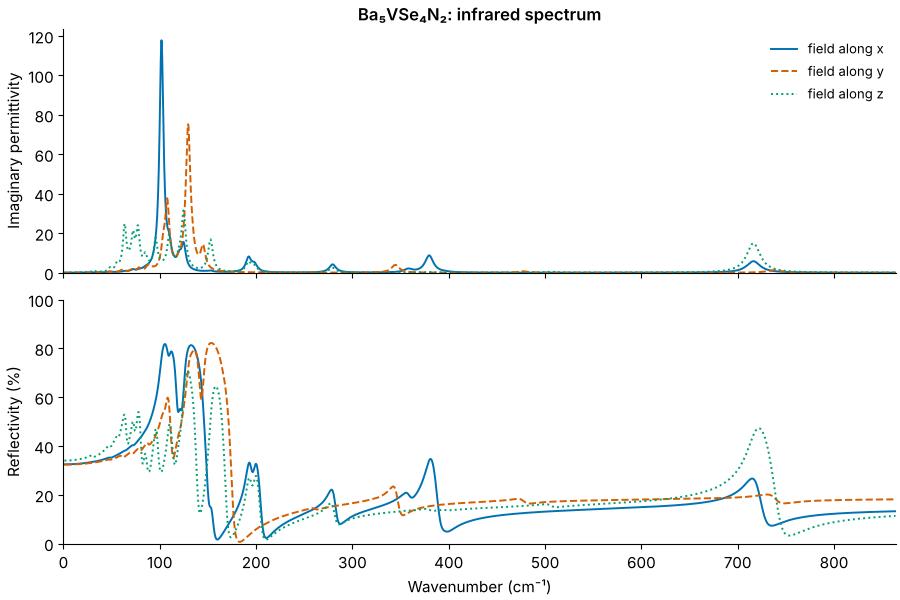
The imaginary permittivity (top) and the reflectivity at normal incidence (bottom) of polymorph S1 of Ba5VSe4N2, for light polarised along each Cartesian axis. Each line has an assumed width of 3 cm⁻¹ plus 2% of its frequency.

Without damping, the widest bands of negative permittivity are 125–146 cm⁻¹ along x; 145–175 cm⁻¹ along y; 717–743 cm⁻¹ along z. Any weak mode's break ends one of these bands, so they can be much narrower than the whole band or the polaritons' ranges.

## Error bars

The whole strength is 4541 ± 17 km/mol per formula unit. Worked out again, it changes by 16.9 with the field's response from the other k-mesh.

The error bars are numerical, and rounded up. They leave out the functional's own error, which is usually the larger, and all effects of temperature.

## Limits

Widths are assumed. Overtones, combinations, free carriers and the shifts that a powder's grains cause are left out.
